# Inelastic neutron scattering: Sn4B6Pb5O18, polymorph F2

The nominal charges in Sn4B6Pb5O18 are Sn +2, B +3, Pb +2 and O -2.

The phonons here are calculated in the learned interatomic potential that was used for the structure search.

A neutron that creates a phonon loses that phonon's energy, so the scattering at each momentum transfer Q maps the spectrum. For one mode of angular frequency ω and eigenvector e, the strength is |Σ b·exp(−Q·U·Q/2)·(Q·e)/√m|²·(n + 1)·ħ/(2ω). Σ runs over the primitive cell's N atoms, b is the natural element's coherent scattering length in pymatgen's table, U the atom's mean square displacement, m its mass and n the mode's occupation. The dynamical matrix is taken at Q with the atoms' positions in its phases, so e already holds the phase factor through which the atoms interfere. S(Q, E) is the sum of the strengths in an energy bin, averaged over the directions of Q, and divided by N and by the bin's width. Modes under 0.1 THz are left out.

Polymorph F2 is an ensemble of orderings. This covers ordering F2-6 (P1, 33 atoms), ordering F2-1 (P1, 33 atoms) and ordering F2-13 (P1, 33 atoms), which stand for 44%, 29% and 26% of its weight at 300 K, each for itself and for any uncalculated orderings that are assigned to it.

## Ordering F2-6

The phonons are the learned potential's, from a supercell of 2574 atoms. In each of 40 shells of Q, 0.25 1/Å thick, 100 vectors were drawn at random. The table gives S(Q, E) in thousandths of fm² per meV and atom, averaged over ranges of Q in 1/Å. Empty rows are skipped. Below the optical modes the scattering comes from few of the vectors, and is the least sure. Warming fills the low modes, but its thermal factor also weakens every one-phonon line, so the warm spectrum can lie under the cold one at high energies.

| Energy (meV) | 20 K, Q 0 to 2 | 20 K, Q 2 to 4 | 20 K, Q 4 to 6 | 20 K, Q 6 to 8 | 20 K, Q 8 to 10 | 300 K, Q 2 to 10 |
| --- | --- | --- | --- | --- | --- | --- |
| 0.0 to 2.6 | 4.3 | 34.7 | 72.8 | 130.6 | 240.0 | 454.7 |
| 2.6 to 5.2 | 9.7 | 84.8 | 199.9 | 352.7 | 514.5 | 734.1 |
| 5.2 to 7.8 | 6.9 | 61.1 | 144.6 | 265.3 | 380.2 | 366.9 |
| 7.8 to 10.3 | 8.9 | 57.7 | 140.5 | 249.3 | 352.1 | 260.3 |
| 10.3 to 12.9 | 7.3 | 40.0 | 100.1 | 178.0 | 248.7 | 147.0 |
| 12.9 to 15.5 | 5.1 | 30.5 | 77.9 | 135.4 | 193.0 | 91.2 |
| 15.5 to 18.1 | 3.0 | 19.7 | 50.2 | 82.1 | 117.4 | 50.1 |
| 18.1 to 20.7 | 3.7 | 21.4 | 57.5 | 95.2 | 131.9 | 49.6 |
| 20.7 to 23.3 | 2.3 | 13.4 | 37.4 | 57.4 | 84.8 | 30.4 |
| 23.3 to 25.9 | 2.2 | 11.4 | 35.5 | 52.0 | 73.5 | 26.7 |
| 25.9 to 28.5 | 1.8 | 9.4 | 26.8 | 40.1 | 65.0 | 20.6 |
| 31.0 to 33.6 | 0.1 | 1.0 | 2.7 | 4.4 | 7.2 | 2.2 |
| 33.6 to 36.2 | 1.7 | 9.5 | 29.1 | 41.3 | 60.6 | 19.9 |
| 36.2 to 38.8 | 1.9 | 9.9 | 29.3 | 43.4 | 64.1 | 19.8 |
| 38.8 to 41.4 | 1.8 | 8.7 | 25.5 | 39.6 | 57.3 | 17.3 |
| 41.4 to 44.0 | 1.5 | 8.2 | 26.5 | 35.3 | 55.1 | 15.8 |
| 44.0 to 46.6 | 1.5 | 8.6 | 24.2 | 36.5 | 57.5 | 15.5 |
| 46.6 to 49.2 | 1.2 | 5.4 | 18.0 | 27.3 | 38.7 | 10.6 |
| 49.2 to 51.7 | 1.0 | 3.4 | 11.1 | 17.4 | 25.9 | 6.6 |
| 51.7 to 54.3 | 0.1 | 0.3 | 1.0 | 1.7 | 2.8 | 0.6 |
| 69.9 to 72.4 | 0.8 | 4.3 | 18.3 | 26.7 | 39.6 | 10.6 |
| 72.4 to 75.0 | 0.6 | 3.0 | 12.6 | 18.3 | 27.7 | 7.4 |
| 75.0 to 77.6 | 0.6 | 2.9 | 12.8 | 18.5 | 26.9 | 7.2 |
| 77.6 to 80.2 | 1.0 | 5.2 | 21.6 | 32.9 | 48.0 | 12.6 |
| 80.2 to 82.8 | 0.3 | 1.2 | 5.6 | 7.9 | 11.1 | 3.0 |
| 90.5 to 93.1 | 0.4 | 10.7 | 30.5 | 47.5 | 76.5 | 17.8 |
| 93.1 to 95.7 | 0.0 | 0.1 | 0.1 | 0.5 | 0.2 | 0.1 |
| 113.8 to 116.4 | 0.4 | 1.1 | 3.4 | 6.4 | 8.4 | 2.3 |
| 116.4 to 119.0 | 1.1 | 3.1 | 10.1 | 19.4 | 24.4 | 6.8 |
| 119.0 to 121.6 | 0.7 | 2.0 | 6.6 | 12.6 | 15.4 | 4.2 |
| 147.5 to 150.1 | 0.3 | 3.0 | 3.9 | 10.1 | 14.0 | 4.3 |
| 150.1 to 152.6 | 0.4 | 4.4 | 5.4 | 16.1 | 19.3 | 6.3 |
| 152.6 to 155.2 | 0.3 | 4.2 | 4.9 | 14.1 | 18.2 | 5.8 |
| 155.2 to 157.8 | 0.2 | 2.8 | 3.3 | 9.2 | 11.3 | 3.7 |
| 157.8 to 160.4 | 0.2 | 2.8 | 2.8 | 8.4 | 9.9 | 3.4 |
| 160.4 to 163.0 | 0.2 | 3.1 | 3.7 | 8.5 | 12.2 | 3.7 |
| 163.0 to 165.6 | 0.1 | 1.7 | 2.0 | 5.5 | 7.5 | 2.3 |
| 165.6 to 168.2 | 0.0 | 0.1 | 0.1 | 0.3 | 0.2 | 0.1 |

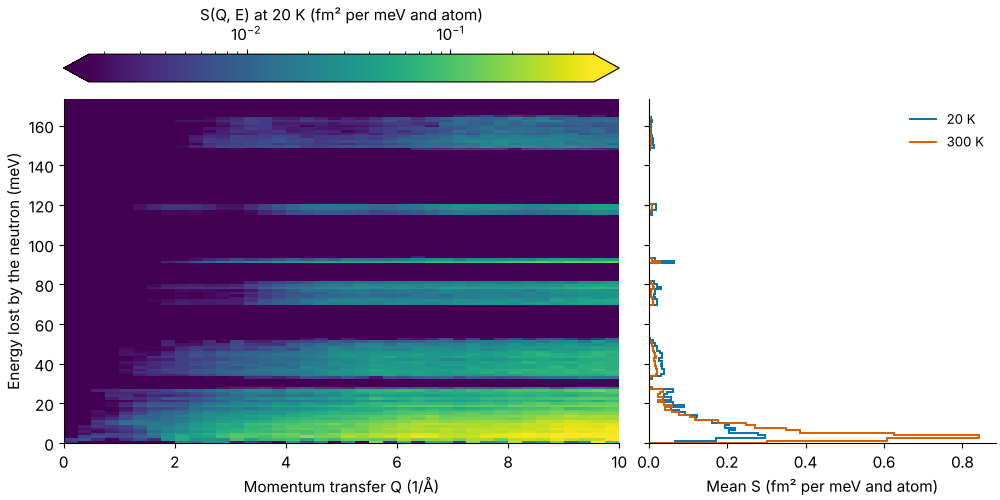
The coherent one-phonon scattering by a powder of ordering F2-6 at 20 K (left, on a logarithmic scale), and its mean over Q from 2 to 10 1/Å at two temperatures (right). The speckle comes from sampling 100 vectors in each shell of Q.

These are the peaks of the mean spectrum at 20 K. A peak is a bin, 1.29 meV wide, that stands over three combined standard errors above the dip between it and any higher one. The search starts after the first bin that lies wholly above 0.1 THz, and at most the ten highest are listed.

| Energy (meV) | THz | S (fm² per meV and atom) | Standard error of S over ten batches of directions |
| --- | --- | --- | --- |
| 3.2 | 0.78 | 0.2979 | ±0.0065 |
| 18.8 | 4.54 | 0.0898 | ±0.0019 |
| 22.6 | 5.47 | 0.0577 | ±0.0008 |
| 26.5 | 6.41 | 0.0618 | ±0.0019 |
| 36.9 | 8.91 | 0.0396 | ±0.0008 |
| 43.3 | 10.48 | 0.0354 | ±0.0007 |
| 71.8 | 17.36 | 0.0223 | ±0.0005 |
| 78.3 | 18.92 | 0.0314 | ±0.0007 |
| 91.2 | 22.05 | 0.0651 | ±0.0014 |
| 118.4 | 28.62 | 0.0188 | ±0.0004 |

## Ordering F2-1

The phonons are the learned potential's, from a supercell of 2574 atoms. In each of 40 shells of Q, 0.25 1/Å thick, 100 vectors were drawn at random. The table gives S(Q, E) in thousandths of fm² per meV and atom, averaged over ranges of Q in 1/Å. Empty rows are skipped. Below the optical modes the scattering comes from few of the vectors, and is the least sure. Warming fills the low modes, but its thermal factor also weakens every one-phonon line, so the warm spectrum can lie under the cold one at high energies.

| Energy (meV) | 20 K, Q 0 to 2 | 20 K, Q 2 to 4 | 20 K, Q 4 to 6 | 20 K, Q 6 to 8 | 20 K, Q 8 to 10 | 300 K, Q 2 to 10 |
| --- | --- | --- | --- | --- | --- | --- |
| 0.0 to 2.6 | 3.3 | 20.3 | 44.9 | 91.8 | 183.7 | 355.7 |
| 2.6 to 5.2 | 7.4 | 70.6 | 180.2 | 321.7 | 467.2 | 720.2 |
| 5.2 to 7.8 | 7.2 | 59.8 | 151.2 | 267.6 | 397.4 | 409.1 |
| 7.8 to 10.4 | 8.5 | 55.2 | 139.5 | 239.0 | 347.1 | 277.8 |
| 10.4 to 13.0 | 7.4 | 39.9 | 99.6 | 173.2 | 251.1 | 157.4 |
| 13.0 to 15.6 | 5.4 | 32.0 | 83.9 | 146.7 | 206.0 | 106.0 |
| 15.6 to 18.2 | 2.8 | 19.4 | 52.9 | 85.0 | 120.1 | 57.5 |
| 18.2 to 20.8 | 3.5 | 20.3 | 55.7 | 91.1 | 126.7 | 53.6 |
| 20.8 to 23.4 | 2.4 | 15.0 | 40.9 | 60.2 | 88.1 | 36.0 |
| 23.4 to 26.1 | 2.1 | 11.9 | 33.7 | 48.9 | 72.8 | 27.9 |
| 26.1 to 28.7 | 1.8 | 8.9 | 24.3 | 39.5 | 55.7 | 20.9 |
| 31.3 to 33.9 | 0.6 | 3.5 | 12.2 | 17.3 | 27.6 | 9.9 |
| 33.9 to 36.5 | 1.3 | 7.4 | 22.2 | 33.6 | 48.9 | 17.0 |
| 36.5 to 39.1 | 1.9 | 10.1 | 30.0 | 42.2 | 64.4 | 21.7 |
| 39.1 to 41.7 | 1.7 | 8.6 | 24.6 | 36.5 | 56.3 | 18.0 |
| 41.7 to 44.3 | 1.8 | 9.0 | 28.5 | 42.7 | 60.5 | 19.8 |
| 44.3 to 46.9 | 1.4 | 7.5 | 22.0 | 30.8 | 47.3 | 14.8 |
| 46.9 to 49.5 | 1.0 | 5.0 | 15.5 | 23.3 | 33.5 | 10.1 |
| 49.5 to 52.1 | 1.0 | 3.8 | 11.2 | 18.2 | 25.8 | 7.3 |
| 52.1 to 54.7 | 0.1 | 0.2 | 0.9 | 1.5 | 2.0 | 0.6 |
| 67.7 to 70.3 | 0.2 | 1.2 | 5.8 | 7.3 | 11.6 | 3.2 |
| 70.3 to 72.9 | 0.6 | 3.1 | 13.4 | 19.9 | 29.3 | 8.7 |
| 72.9 to 75.6 | 0.8 | 4.3 | 18.1 | 26.2 | 40.2 | 11.5 |
| 75.6 to 78.2 | 0.3 | 1.4 | 5.9 | 8.4 | 13.0 | 3.7 |
| 78.2 to 80.8 | 1.2 | 5.8 | 25.5 | 38.4 | 57.5 | 16.4 |
| 80.8 to 83.4 | 0.1 | 0.6 | 2.2 | 2.9 | 5.0 | 1.4 |
| 88.6 to 91.2 | 0.2 | 4.2 | 12.0 | 18.4 | 28.5 | 7.4 |
| 91.2 to 93.8 | 0.3 | 6.5 | 18.6 | 31.6 | 49.0 | 12.2 |
| 114.6 to 117.2 | 0.7 | 2.1 | 6.8 | 13.1 | 16.9 | 5.1 |
| 117.2 to 119.8 | 1.4 | 4.1 | 13.4 | 25.3 | 33.3 | 9.5 |
| 145.9 to 148.5 | 0.1 | 1.2 | 1.5 | 4.5 | 5.8 | 1.9 |
| 148.5 to 151.1 | 0.4 | 4.9 | 5.4 | 15.8 | 21.1 | 7.0 |
| 151.1 to 153.7 | 0.3 | 3.4 | 4.0 | 11.5 | 14.9 | 5.0 |
| 153.7 to 156.3 | 0.2 | 3.4 | 3.7 | 11.3 | 13.4 | 4.7 |
| 156.3 to 158.9 | 0.2 | 2.9 | 3.7 | 9.9 | 12.6 | 4.3 |
| 158.9 to 161.5 | 0.2 | 2.5 | 2.9 | 8.4 | 10.9 | 3.6 |
| 161.5 to 164.1 | 0.2 | 2.4 | 2.9 | 7.8 | 10.5 | 3.4 |
| 164.1 to 166.7 | 0.1 | 1.3 | 1.4 | 3.5 | 4.9 | 1.6 |
| 166.7 to 169.3 | 0.0 | 0.0 | 0.1 | 0.1 | 0.1 | 0.0 |

These are the peaks of the mean spectrum at 20 K. A peak is a bin, 1.30 meV wide, that stands over three combined standard errors above the dip between it and any higher one. The search starts after the first bin that lies wholly above 0.1 THz, and at most the ten highest are listed.

| Energy (meV) | THz | S (fm² per meV and atom) | Standard error of S over ten batches of directions |
| --- | --- | --- | --- |
| 4.6 | 1.10 | 0.2737 | ±0.0067 |
| 15.0 | 3.62 | 0.1234 | ±0.0024 |
| 18.9 | 4.57 | 0.0749 | ±0.0007 |
| 22.8 | 5.51 | 0.0626 | ±0.0011 |
| 26.7 | 6.46 | 0.0471 | ±0.0009 |
| 33.2 | 8.03 | 0.0303 | ±0.0006 |
| 35.8 | 8.66 | 0.0459 | ±0.0010 |
| 43.6 | 10.55 | 0.0376 | ±0.0007 |
| 78.8 | 19.06 | 0.0321 | ±0.0006 |
| 91.8 | 22.21 | 0.0471 | ±0.0010 |

## Ordering F2-13

The phonons are the learned potential's, from a supercell of 2376 atoms. In each of 40 shells of Q, 0.25 1/Å thick, 100 vectors were drawn at random. The table gives S(Q, E) in thousandths of fm² per meV and atom, averaged over ranges of Q in 1/Å. Empty rows are skipped. Below the optical modes the scattering comes from few of the vectors, and is the least sure. Warming fills the low modes, but its thermal factor also weakens every one-phonon line, so the warm spectrum can lie under the cold one at high energies.

| Energy (meV) | 20 K, Q 0 to 2 | 20 K, Q 2 to 4 | 20 K, Q 4 to 6 | 20 K, Q 6 to 8 | 20 K, Q 8 to 10 | 300 K, Q 2 to 10 |
| --- | --- | --- | --- | --- | --- | --- |
| 0.0 to 2.6 | 6.5 | 30.7 | 84.9 | 147.7 | 297.6 | 548.6 |
| 2.6 to 5.2 | 7.5 | 78.4 | 162.9 | 313.9 | 448.4 | 645.2 |
| 5.2 to 7.8 | 6.3 | 57.4 | 144.3 | 252.2 | 359.8 | 366.1 |
| 7.8 to 10.4 | 7.4 | 50.8 | 121.1 | 223.5 | 310.4 | 241.1 |
| 10.4 to 13.0 | 8.5 | 47.2 | 112.1 | 204.6 | 283.7 | 173.8 |
| 13.0 to 15.6 | 4.9 | 31.4 | 79.3 | 137.4 | 186.8 | 93.6 |
| 15.6 to 18.2 | 3.5 | 23.6 | 61.6 | 96.1 | 140.7 | 61.4 |
| 18.2 to 20.8 | 3.1 | 20.0 | 54.8 | 90.5 | 125.7 | 49.8 |
| 20.8 to 23.4 | 2.2 | 12.7 | 37.0 | 54.7 | 85.6 | 31.0 |
| 23.4 to 26.0 | 1.9 | 10.9 | 31.8 | 49.5 | 73.4 | 26.1 |
| 26.0 to 28.6 | 2.0 | 9.9 | 30.4 | 41.6 | 63.2 | 22.1 |
| 31.2 to 33.8 | 0.8 | 3.8 | 11.7 | 17.0 | 28.6 | 8.8 |
| 33.8 to 36.4 | 1.5 | 7.6 | 22.9 | 37.2 | 52.7 | 17.5 |
| 36.4 to 39.0 | 1.9 | 9.5 | 24.9 | 40.0 | 58.7 | 18.1 |
| 39.0 to 41.7 | 1.9 | 8.0 | 24.7 | 40.3 | 60.5 | 17.6 |
| 41.7 to 44.3 | 1.9 | 9.7 | 28.5 | 44.0 | 66.9 | 19.6 |
| 44.3 to 46.9 | 1.3 | 7.3 | 21.5 | 32.0 | 50.5 | 14.1 |
| 46.9 to 49.5 | 1.1 | 5.1 | 17.2 | 24.3 | 38.7 | 10.4 |
| 49.5 to 52.1 | 0.9 | 2.8 | 9.1 | 15.7 | 21.4 | 5.9 |
| 52.1 to 54.7 | 0.1 | 0.2 | 0.3 | 0.5 | 1.6 | 0.3 |
| 70.3 to 72.9 | 1.0 | 5.6 | 23.9 | 34.8 | 52.4 | 14.1 |
| 72.9 to 75.5 | 0.4 | 1.8 | 8.6 | 12.3 | 18.8 | 5.1 |
| 75.5 to 78.1 | 0.7 | 3.6 | 16.8 | 22.7 | 35.2 | 9.7 |
| 78.1 to 80.7 | 1.1 | 5.1 | 22.7 | 31.6 | 48.1 | 12.7 |
| 88.5 to 91.1 | 0.1 | 2.9 | 8.3 | 13.9 | 19.6 | 5.0 |
| 91.1 to 93.7 | 0.3 | 8.3 | 23.5 | 36.9 | 52.8 | 14.1 |
| 93.7 to 96.3 | 0.0 | 0.0 | 0.0 | 0.0 | 0.0 | 0.0 |
| 114.5 to 117.1 | 0.7 | 2.0 | 6.9 | 12.5 | 16.3 | 4.5 |
| 117.1 to 119.7 | 0.7 | 2.0 | 6.7 | 12.1 | 16.0 | 4.3 |
| 119.7 to 122.4 | 0.7 | 2.0 | 6.6 | 12.1 | 16.0 | 4.5 |
| 145.8 to 148.4 | 0.1 | 0.4 | 0.6 | 1.8 | 2.4 | 0.7 |
| 148.4 to 151.0 | 0.4 | 5.0 | 6.0 | 17.2 | 22.1 | 7.0 |
| 151.0 to 153.6 | 0.3 | 4.1 | 5.0 | 14.2 | 16.9 | 5.7 |
| 153.6 to 156.2 | 0.2 | 2.8 | 3.5 | 9.7 | 12.5 | 4.1 |
| 156.2 to 158.8 | 0.2 | 3.2 | 3.8 | 10.6 | 14.2 | 4.4 |
| 158.8 to 161.4 | 0.2 | 3.0 | 3.4 | 8.5 | 11.8 | 3.8 |
| 161.4 to 164.0 | 0.1 | 2.0 | 2.3 | 5.4 | 8.4 | 2.5 |
| 164.0 to 166.6 | 0.1 | 1.4 | 1.3 | 3.3 | 4.8 | 1.5 |
| 166.6 to 169.2 | 0.0 | 0.0 | 0.1 | 0.2 | 0.3 | 0.1 |

These are the peaks of the mean spectrum at 20 K. A peak is a bin, 1.30 meV wide, that stands over three combined standard errors above the dip between it and any higher one. The search starts after the first bin that lies wholly above 0.1 THz, and at most the ten highest are listed.

| Energy (meV) | THz | S (fm² per meV and atom) | Standard error of S over ten batches of directions |
| --- | --- | --- | --- |
| 4.6 | 1.10 | 0.2525 | ±0.0056 |
| 15.0 | 3.62 | 0.1193 | ±0.0030 |
| 18.9 | 4.56 | 0.0743 | ±0.0018 |
| 22.8 | 5.51 | 0.0504 | ±0.0013 |
| 26.7 | 6.45 | 0.0620 | ±0.0011 |
| 38.4 | 9.28 | 0.0361 | ±0.0007 |
| 42.3 | 10.23 | 0.0394 | ±0.0006 |
| 72.2 | 17.47 | 0.0360 | ±0.0006 |
| 78.7 | 19.04 | 0.0312 | ±0.0006 |
| 91.8 | 22.19 | 0.0529 | ±0.0011 |

## Limits

As a test, six supercells were drawn from the harmonic phonons' own distribution of displacements, with zero-point motion. This is the rms force that the harmonic constants miss in them, as a share of the whole, at the first of 100, 300 and 600 K where it passes 40%. The test's supercell is smaller than the phonons', and has harmonic constants of its own. A large share need not shift an element's mean frequency much.

| T (K) | All atoms of ordering F2-6 | B | O | Sn | Pb |
| --- | --- | --- | --- | --- | --- |
| 300 | 36% | 27% | 41% | 34% | 33% |
| 600 | 57% | 39% | 65% | 51% | 48% |

| T (K) | All atoms of ordering F2-1 | B | O | Sn | Pb |
| --- | --- | --- | --- | --- | --- |
| 300 | 35% | 27% | 41% | 32% | 32% |
| 600 | 49% | 33% | 57% | 41% | 49% |

| T (K) | All atoms of ordering F2-13 | B | O | Sn | Pb |
| --- | --- | --- | --- | --- | --- |
| 300 | 35% | 27% | 40% | 30% | 32% |
| 600 | 53% | 37% | 61% | 43% | 47% |

The bars cover the sampling alone. Incoherent scattering, absorption, scattering by several phonons and the modes' widths are left out, as is which Q and E an instrument can reach. With the force constants interpolated between the supercell's own wave vectors, ordering F2-6 has imaginary modes down to 0.66i THz, which are left out of any sum that meets them. At q = (−1/18, 1/6, 1/9) in the conventional cell's reciprocal axes, interpolation gives 0.66i THz, and a supercell that holds that wave vector gives 0.33 THz. So that mode is an artefact of the interpolation. False softness tends to overstate the atoms' thermal motion, and makes other values that hang on the lowest modes less sure. With the force constants interpolated between the supercell's own wave vectors, ordering F2-1 has imaginary modes down to 0.50i THz, which are left out of any sum that meets them. At q = (−1/18, 1/18, 1/9) in the conventional cell's reciprocal axes, interpolation gives 0.50i THz, and a supercell that holds that wave vector gives 0.24 THz. So that mode is an artefact of the interpolation. False softness tends to overstate the atoms' thermal motion, and makes other values that hang on the lowest modes less sure. With the force constants interpolated between the supercell's own wave vectors, ordering F2-13 has imaginary modes down to 0.34i THz, which are left out of any sum that meets them. At q = (1/20, 0, −1/10) in the conventional cell's reciprocal axes, interpolation gives 0.34i THz, and a supercell that holds that wave vector gives 0.20 THz. So that mode is an artefact of the interpolation. False softness tends to overstate the atoms' thermal motion, and makes other values that hang on the lowest modes less sure. In ordering F2-6 57% of the rms force at 600 K isn't harmonic, so its values at that temperature and above are rough. For O in ordering F2-6 41% of the rms force isn't harmonic at 300 K, so that element's motion is rough from there. In ordering F2-1 49% of the rms force at 600 K isn't harmonic, so its values at that temperature and above are rough. For O in ordering F2-1 41% of the rms force isn't harmonic at 300 K, so that element's motion is rough from there. In ordering F2-13 53% of the rms force at 600 K isn't harmonic, so its values at that temperature and above are rough. For O in ordering F2-13 40% of the rms force isn't harmonic at 300 K, so that element's motion is rough from there. No separate long-range electric term is added to the phonons, so the splitting of longitudinal from transverse optical modes is missing at Γ and rough near it. Neutrons are strongly absorbed by natural B, and that absorption is left out.
